# Charges and bonding: Pd2SCl6, polymorph S2

The nominal charges in Pd2SCl6 are Pd +4, S -2 and Cl -1.

It is one ordered structure, in space group P-1.

Bader's analysis divides space at the surfaces across which the electron density has no gradient, so that each nucleus has a basin. The basins were found in the density of all electrons, rebuilt from the projector-augmented waves, with the weights of Yu and Trinkle in critic2. The smooth valence density was then added up in them, since a grid can't resolve the cusps at the nuclei.

The cell has 18 atoms, and these vectors in Å, which fix the axes x, y and z and all fractional coordinates: a₁ = (7.3939, -0.0141, 0.0141); a₂ = (-0.8246, 7.7910, 0.0140); a₃ = (-1.2153, -3.9512, 7.7130). The density is that of r²SCAN+rVV10 in VASP at 600 eV, on a 3×4×3 mesh of k-points, and is tabulated on a grid of 108×120×128 points.

```
       N       E                     dE             d eps       ncg     rms          rms(c)
DAV:   1    -0.178904848317E+03   -0.17890E+03   -0.36803E+00  3882   0.105E+01    0.291E+00
DAV:   2    -0.178915486521E+03   -0.10638E-01   -0.28791E-01  6888   0.359E+00    0.211E+00
DAV:   3    -0.178915766412E+03   -0.27989E-03   -0.29119E-02  5946   0.145E+00    0.967E-01
DAV:   4    -0.178916479045E+03   -0.71263E-03   -0.93322E-03  6168   0.105E+00    0.217E-01
DAV:   5    -0.178916460339E+03    0.18706E-04   -0.12384E-03  5986   0.330E-01    0.104E-01
DAV:   6    -0.178916453887E+03    0.64514E-05   -0.24094E-04  6304   0.137E-01    0.451E-02
DAV:   7    -0.178916461974E+03   -0.80870E-05   -0.43921E-05  5284   0.648E-02    0.185E-02
DAV:   8    -0.178916463208E+03   -0.12338E-05   -0.61520E-06  2744   0.228E-02
   1 F= -.17891646E+03 E0= -.17891646E+03  d E =-.848201E-15
```

This is critic2's table, with the atoms in order of atomic number. Volumes are in bohr³, each of 0.14818 Å³. The last column has the valence electrons in each basin, and the columns cp, ncp and mult, which label the sites, aren't used. Nor are Pop and Lap, the sums of the whole density and its Laplacian, which the cusps spoil.

```
* Integrated atomic properties
# Integrable properties 1 to 4
# Id   cp   ncp   Name  Z   mult     Volume            Pop             Lap          electrons
  1    1    1      S    16  --   1.24123665E+02  1.50338622E+01 -1.32054926E+01  5.42444373E+00
  2    2    1      S    16  --   1.24123665E+02  1.50338622E+01 -1.32054926E+01  5.42444373E+00
  3    3    2      Cl   17  --   2.15966822E+02  1.75101835E+01 -9.37847333E+00  7.17550687E+00
  4    4    3      Cl   17  --   1.97960700E+02  1.71576823E+01  1.23160746E+00  7.44708602E+00
  5    5    4      Cl   17  --   1.86019477E+02  1.71504228E+01 -1.94841214E+01  7.16638678E+00
  6    6    4      Cl   17  --   1.86019477E+02  1.71504228E+01 -1.94841213E+01  7.16638678E+00
  7    7    5      Cl   17  --   1.81105184E+02  1.70245045E+01  3.53762468E+01  7.35525516E+00
  8    8    5      Cl   17  --   1.81105184E+02  1.70245045E+01  3.53762462E+01  7.35525516E+00
  9    9    3      Cl   17  --   1.97960700E+02  1.71576823E+01  1.23160745E+00  7.44708602E+00
  10   10   2      Cl   17  --   2.15966822E+02  1.75101835E+01 -9.37847239E+00  7.17550687E+00
  11   11   6      Cl   17  --   1.73584693E+02  1.75239165E+01  3.07074282E+01  7.39756545E+00
  12   12   7      Cl   17  --   1.79802962E+02  1.77230020E+01  1.15156658E+01  7.35491592E+00
  13   13   6      Cl   17  --   1.73584693E+02  1.75239165E+01  3.07074283E+01  7.39756545E+00
  14   14   7      Cl   17  --   1.79802962E+02  1.77230020E+01  1.15156658E+01  7.35491592E+00
  15   15   8      Pd   46  --   1.14172478E+02  4.83736347E+01  3.09104788E+00  1.73718036E+01
  16   16   8      Pd   46  --   1.14172478E+02  4.83736347E+01  3.09104788E+00  1.73718036E+01
  17   17   9      Pd   46  --   1.32742279E+02  2.76081479E+02 -3.24501495E+01  1.73082707E+01
  18   18   10     Pd   46  --   1.23536095E+02  2.76078226E+02 -4.72576686E+01  1.73058035E+01
------------------------------------------------------------------------------------------------
  Sum                            3.00175034E+03  8.87154121E+02 -5.94404526E-10  1.68000001E+02
```

critic2 took 4.4 s, reading the grids included, with 16 threads (AMD EPYC).

The basins hold 168.000 of the cell's 168 valence electrons, and fill 444.81 of its 444.81 Å³. An atom's charge is the valence count that the calculation gives it, less the electrons N in its basin. Its radius is that of a sphere of the basin's volume.

| Site | Atoms | Fractional position | Valence | N | Charge (e) | Volume (Å³) | Radius (Å) |
| --- | --- | --- | --- | --- | --- | --- | --- |
| Pd1 | 2 | 0.631 0.075 0.701 | 18 | 17.372 | +0.628 | 16.92 | 1.59 |
| Pd2 | 1 | 0.000 0.500 0.000 | 18 | 17.308 | +0.692 | 19.67 | 1.67 |
| Pd3 | 1 | 0.500 0.500 0.000 | 18 | 17.306 | +0.694 | 18.31 | 1.63 |
| S | 2 | 0.338 0.206 0.306 | 6 | 5.424 | +0.576 | 18.39 | 1.64 |
| Cl1 | 2 | 0.900 0.718 0.619 | 7 | 7.176 | -0.176 | 32.00 | 1.97 |
| Cl2 | 2 | 0.678 0.048 0.333 | 7 | 7.447 | -0.447 | 29.33 | 1.91 |
| Cl3 | 2 | 0.720 0.878 0.953 | 7 | 7.166 | -0.166 | 27.57 | 1.87 |
| Cl4 | 2 | 0.243 0.594 0.896 | 7 | 7.355 | -0.355 | 26.84 | 1.86 |
| Cl5 | 2 | 0.444 0.631 0.278 | 7 | 7.398 | -0.398 | 25.72 | 1.83 |
| Cl6 | 2 | 0.947 0.202 0.759 | 7 | 7.355 | -0.355 | 26.64 | 1.85 |

For an error bar the charges were found again in r²SCAN with lighter settings: 500 eV, a 2×2×2 mesh, a grid of 90×96×108 points and no rVV10.

```
* Integrated atomic properties
# Integrable properties 1 to 4
# Id   cp   ncp   Name  Z   mult     Volume            Pop             Lap          electrons
  1    1    1      S    16  --   1.23958304E+02  1.49527807E+01 -1.16713004E+00  5.41965760E+00
  2    2    1      S    16  --   1.23958304E+02  1.49527807E+01 -1.16713059E+00  5.41965760E+00
  3    3    2      Cl   17  --   2.16160138E+02  2.10122285E+01  4.92929739E+01  7.17809912E+00
  4    4    3      Cl   17  --   1.98179524E+02  1.76415786E+01  2.65014978E+00  7.44866654E+00
  5    5    4      Cl   17  --   1.86153019E+02  1.74441908E+01  1.11150442E+01  7.16930088E+00
  6    6    4      Cl   17  --   1.86153019E+02  1.74441908E+01  1.11150442E+01  7.16930088E+00
  7    7    5      Cl   17  --   1.81217986E+02  1.85641515E+01 -4.94299745E+01  7.35823766E+00
  8    8    5      Cl   17  --   1.81217986E+02  1.85641515E+01 -4.94299776E+01  7.35823766E+00
  9    9    3      Cl   17  --   1.98179524E+02  1.76415786E+01  2.65014978E+00  7.44866654E+00
  10   10   2      Cl   17  --   2.16160138E+02  2.10122285E+01  4.92929776E+01  7.17809912E+00
  11   11   6      Cl   17  --   1.73440519E+02  1.72683850E+01 -3.62440585E+01  7.39910310E+00
  12   12   7      Cl   17  --   1.79814777E+02  1.71542887E+01 -1.56996980E+01  7.35561351E+00
  13   13   6      Cl   17  --   1.73440519E+02  1.72683850E+01 -3.62440581E+01  7.39910310E+00
  14   14   7      Cl   17  --   1.79814777E+02  1.71542887E+01 -1.56996980E+01  7.35561351E+00
  15   15   8      Pd   46  --   1.13933433E+02  4.39994875E+01  1.06204826E+00  1.73678296E+01
  16   16   8      Pd   46  --   1.13933433E+02  4.39994875E+01  1.06204826E+00  1.73678296E+01
  17   17   9      Pd   46  --   1.32632589E+02  4.57499894E+02 -2.64515470E+01  1.73052420E+01
  18   18   10     Pd   46  --   1.23402347E+02  4.57495203E+02  1.03292836E+02  1.73017439E+01
------------------------------------------------------------------------------------------------
  Sum                            3.00175034E+03  1.25106928E+03 -5.60120839E-10  1.68000002E+02
```

critic2 took 2.6 s, reading the grids included, with 16 threads (AMD EPYC).

Then they were found with those settings in the hybrid HSE06.

```
       N       E                     dE             d eps       ncg     rms          rms(c)
DAV:   1    -0.628555232662E+02   -0.62856E+02   -0.20927E+00  2078   0.123E+01    0.320E+00
DAV:   2    -0.629343586012E+02   -0.78835E-01   -0.43546E-01  2400   0.427E+00    0.262E+00
DAV:   3    -0.629350069762E+02   -0.64838E-03   -0.27830E-02  2500   0.931E-01    0.242E+00
DAV:   4    -0.629327029447E+02    0.23040E-02   -0.30675E-03  1714   0.396E-01    0.185E+00
DAV:   5    -0.629313202581E+02    0.13827E-02   -0.78693E-04   930   0.282E-01    0.141E+00
DAV:   6    -0.629306328804E+02    0.68738E-03   -0.83371E-04   890   0.218E-01    0.106E+00
DAV:   7    -0.629303512395E+02    0.28164E-03   -0.74482E-04   922   0.198E-01    0.797E-01
DAV:   8    -0.629302215538E+02    0.12969E-03   -0.38376E-04   840   0.194E-01    0.596E-01
DAV:   9    -0.629301768238E+02    0.44730E-04   -0.35697E-04   834   0.146E-01    0.444E-01
DAV:  10    -0.629301653405E+02    0.11483E-04   -0.22565E-04   832   0.160E-01    0.330E-01
DAV:  11    -0.629301690006E+02   -0.36601E-05   -0.18526E-04   824   0.107E-01    0.243E-01
DAV:  12    -0.629301769658E+02   -0.79651E-05   -0.11708E-04   816   0.116E-01    0.180E-01
DAV:  13    -0.629301845646E+02   -0.75988E-05   -0.84670E-05   816   0.761E-02    0.132E-01
DAV:  14    -0.629301914574E+02   -0.68928E-05   -0.56337E-05   808   0.784E-02
   1 F= -.62930191E+02 E0= -.62930191E+02  d E =-.365516E-47
```

```
* Integrated atomic properties
# Integrable properties 1 to 4
# Id   cp   ncp   Name  Z   mult     Volume            Pop             Lap          electrons
  1    1    1      S    16  --   1.23341198E+02  1.49363027E+01 -7.15770825E-01  5.40304987E+00
  2    2    1      S    16  --   1.23341198E+02  1.49363027E+01 -7.15769335E-01  5.40304987E+00
  3    3    2      Cl   17  --   2.16446789E+02  2.10129615E+01  4.14768845E+01  7.17926642E+00
  4    4    3      Cl   17  --   1.98663085E+02  1.76540174E+01  2.49657015E+00  7.46135001E+00
  5    5    4      Cl   17  --   1.86398770E+02  1.74423445E+01  8.40021597E+00  7.16765122E+00
  6    6    4      Cl   17  --   1.86398771E+02  1.74423446E+01  8.40021934E+00  7.16765124E+00
  7    7    5      Cl   17  --   1.81367251E+02  1.85710321E+01 -4.34487977E+01  7.36485997E+00
  8    8    5      Cl   17  --   1.81367250E+02  1.85710320E+01 -4.34489475E+01  7.36485995E+00
  9    9    3      Cl   17  --   1.98663084E+02  1.76540174E+01  2.49656966E+00  7.46135000E+00
  10   10   2      Cl   17  --   2.16446790E+02  2.10129615E+01  4.14769109E+01  7.17926648E+00
  11   11   6      Cl   17  --   1.73631719E+02  1.72742570E+01 -3.67118333E+01  7.40493049E+00
  12   12   7      Cl   17  --   1.79975446E+02  1.71623818E+01 -1.10018805E+01  7.36363780E+00
  13   13   6      Cl   17  --   1.73631718E+02  1.72742570E+01 -3.67118274E+01  7.40493049E+00
  14   14   7      Cl   17  --   1.79975445E+02  1.71623818E+01 -1.10019582E+01  7.36363778E+00
  15   15   8      Pd   46  --   1.13735265E+02  4.39989919E+01  1.58683832E+00  1.73671393E+01
  16   16   8      Pd   46  --   1.13735264E+02  4.39989918E+01  1.58683840E+00  1.73671393E+01
  17   17   9      Pd   46  --   1.31803142E+02  4.57491798E+02 -3.14651601E+01  1.72900710E+01
  18   18   10     Pd   46  --   1.22828154E+02  4.57486864E+02  1.07300898E+02  1.72861607E+01
------------------------------------------------------------------------------------------------
  Sum                            3.00175034E+03  1.25108324E+03  3.75166564E-11  1.68000002E+02
```

The error bar is the root of the sum of the squares of the two changes in each element's mean. It covers the settings and the choice between these two functionals, and not the choice of how to divide space.

| Element | First run (e) | Lighter settings (e) | HSE06 (e) | ± |
| --- | --- | --- | --- | --- |
| Pd | +0.661 | +0.664 | +0.672 | 0.009 |
| S | +0.576 | +0.580 | +0.597 | 0.017 |
| Cl | -0.316 | -0.318 | -0.324 | 0.006 |

Hirshfeld's rule divides space otherwise. It shares the density at each point among the atoms in proportion to their free, neutral densities, and usually gives smaller charges. Here it was applied to the smooth valence density of the first run.

```
* Integrated atomic properties
# Integrable properties 1 to 4
# Id   cp   ncp   Name  Z   mult     Volume            Pop             Lap          electrons
  1    1    1      S    16  --   1.51083342E+02  1.54436764E+01  1.30276543E+00  5.83804695E+00
  2    2    1      S    16  --   1.51083342E+02  1.54436764E+01  1.30276543E+00  5.83804695E+00
  3    3    2      Cl   17  --   2.07814647E+02  1.73311378E+01 -3.43646545E-01  6.99554062E+00
  4    4    3      Cl   17  --   1.80724243E+02  1.69813140E+01 -1.59176599E-01  7.27170370E+00
  5    5    4      Cl   17  --   1.79498128E+02  1.70022515E+01 -3.00819398E-01  7.01746665E+00
  6    6    4      Cl   17  --   1.79498128E+02  1.70022515E+01 -3.00819398E-01  7.01746665E+00
  7    7    5      Cl   17  --   1.71939221E+02  1.68440777E+01  1.57758883E-01  7.17656723E+00
  8    8    5      Cl   17  --   1.71939221E+02  1.68440777E+01  1.57758883E-01  7.17656723E+00
  9    9    3      Cl   17  --   1.80724243E+02  1.69813140E+01 -1.59176599E-01  7.27170370E+00
  10   10   2      Cl   17  --   2.07814647E+02  1.73311378E+01 -3.43646545E-01  6.99554062E+00
  11   11   6      Cl   17  --   1.61602231E+02  1.73192395E+01  2.01341894E-02  7.19453968E+00
  12   12   7      Cl   17  --   1.70324532E+02  1.75516821E+01  1.17703358E-01  7.18525403E+00
  13   13   6      Cl   17  --   1.61602231E+02  1.73192395E+01  2.01341894E-02  7.19453968E+00
  14   14   7      Cl   17  --   1.70324532E+02  1.75516821E+01  1.17703358E-01  7.18525403E+00
  15   15   8      Pd   46  --   1.30803103E+02  4.86691965E+01 -4.55373646E-01  1.76626934E+01
  16   16   8      Pd   46  --   1.30803103E+02  4.86691965E+01 -4.55373646E-01  1.76626934E+01
  17   17   9      Pd   46  --   1.52682773E+02  2.76435273E+02 -3.42729789E-01  1.76585741E+01
  18   18   10     Pd   46  --   1.41488670E+02  2.76433698E+02 -3.35961554E-01  1.76578026E+01
------------------------------------------------------------------------------------------------
  Sum                            3.00175034E+03  8.87154121E+02  2.42630349E-09  1.68000001E+02
```

critic2 took 6.5 s, reading the grids included, with 16 threads (AMD EPYC).

| Element | Valence | Mean N | Hirshfeld charge (e) | Bader charge (e) |
| --- | --- | --- | --- | --- |
| Pd | 18 | 17.660 | +0.340 | +0.661 |
| S | 6 | 5.838 | +0.162 | +0.576 |
| Cl | 7 | 7.140 | -0.140 | -0.316 |

The nominal charges are oxidation states that were assumed with the composition, and not calculated, so they need not be this structure's. Against them the mean Bader charges are Pd +0.66 for +4 (17%), S +0.58 for -2 (the opposite sign) and Cl -0.32 for -1 (32%).

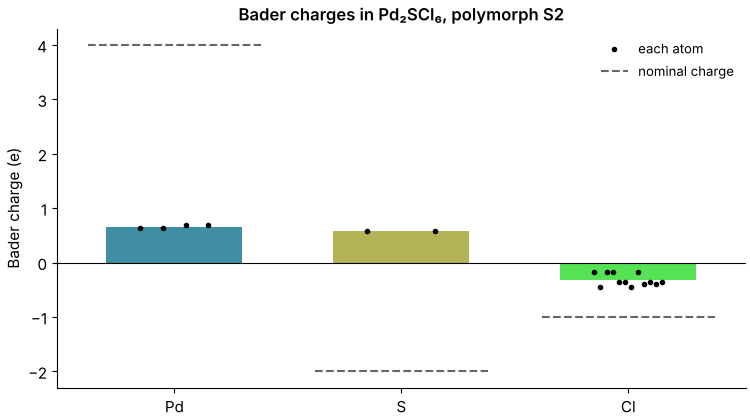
The Bader charge of each atom (dots) and each element's mean (bars), with the assumed nominal charges (dashed).

Neighbours are pairs with no third atom in the sphere that they span, and within 1.2 times either atom's nearest distance, with each distance scaled by the two covalent radii. A contact with under a fifth of the density of the densest one between the same elements is left out, as is one whose line dips twice. Along each pair's straight line the density of all electrons was interpolated, and its least value found. That lies close to the bond critical point of an unbent bond. It is low where closed shells touch, and higher where electrons are shared. Its place divides the distance into two radii.

| Pair | Distance (Å) | In the cell | Least density (e/Å³) | First radius (Å) | Second radius (Å) |
| --- | --- | --- | --- | --- | --- |
| S–Cl1 | 2.025 | 2 | 1.068 | 0.95 | 1.07 |
| S–Cl3 | 2.039 | 2 | 1.046 | 0.96 | 1.08 |
| Pd1–S | 2.205 | 2 | 0.833 | 1.08 | 1.12 |
| Pd1–Cl2 | 2.309 | 2 | 0.618 | 1.11 | 1.20 |
| Pd2–Cl4 | 2.311 | 2 | 0.600 | 1.11 | 1.20 |
| Pd2–Cl6 | 2.315 | 2 | 0.599 | 1.11 | 1.20 |
| Pd3–Cl5 | 2.315 | 2 | 0.596 | 1.11 | 1.20 |
| Pd3–Cl4 | 2.322 | 2 | 0.587 | 1.11 | 1.21 |
| Pd1–Cl6 | 2.335 | 2 | 0.573 | 1.12 | 1.21 |
| Pd1–Cl5 | 2.366 | 2 | 0.529 | 1.14 | 1.23 |

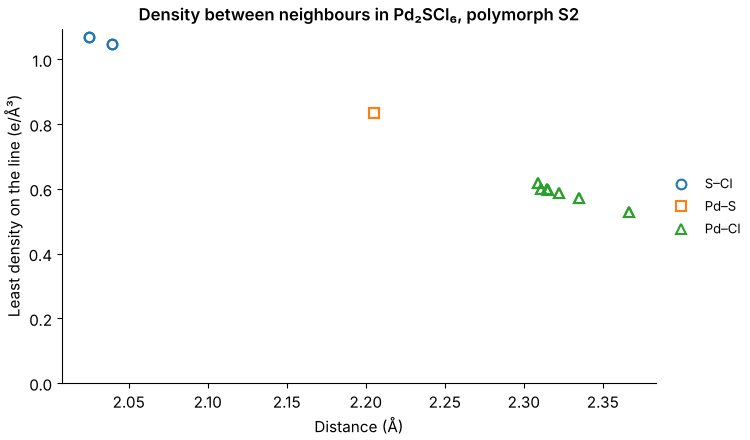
The least electron density on the straight line between each pair of neighbours, against their distance.

This is the density in e/Å³ along the densest contact of each pair of elements, against the share of the way from the first atom to the second.

| Share | S–Cl, 2.02 Å | Pd–S, 2.21 Å | Pd–Cl, 2.31 Å |
| --- | --- | --- | --- |
| 0.15 | 16.1 | 21.5 | 19 |
| 0.20 | 4.14 | 12 | 11.1 |
| 0.25 | 1.76 | 7.06 | 6.08 |
| 0.30 | 1.33 | 3.68 | 2.98 |
| 0.35 | 1.2 | 1.95 | 1.5 |
| 0.40 | 1.11 | 1.19 | 0.879 |
| 0.45 | 1.07 | 0.895 | 0.653 |
| 0.50 | 1.08 | 0.834 | 0.623 |
| 0.55 | 1.16 | 0.905 | 0.711 |
| 0.60 | 1.31 | 1.06 | 0.891 |
| 0.65 | 1.52 | 1.26 | 1.16 |
| 0.70 | 1.76 | 1.48 | 1.51 |
| 0.75 | 2.11 | 1.75 | 1.87 |
| 0.80 | 3.8 | 3 | 2.54 |
| 0.85 | 14.4 | 11 | 7.67 |

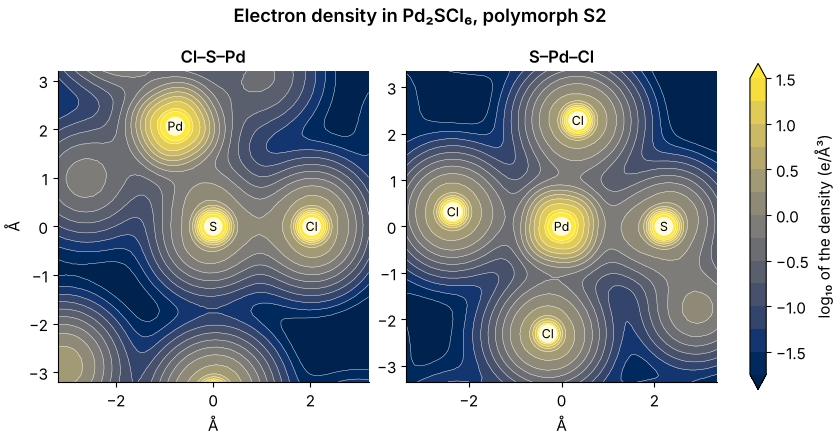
The density of all electrons in planes through Cl–S–Pd and S–Pd–Cl, with contours a quarter of a decade apart. Atoms within 0.35 Å of a plane are labelled.

The electron localisation function, ELF, is near 1 where electrons pair, 0.5 in a uniform gas, and near 0 between closed shells. It was found from the smooth valence orbitals on a grid of 48×48×54 points, so it is only qualitative near a nucleus, and means nothing inside the cores. These are its values along the same lines.

| Share | S–Cl | Pd–S | Pd–Cl |
| --- | --- | --- | --- |
| 0.25 | 0.60 | 0.56 | 0.54 |
| 0.30 | 0.74 | 0.45 | 0.41 |
| 0.35 | 0.79 | 0.32 | 0.26 |
| 0.40 | 0.80 | 0.23 | 0.17 |
| 0.45 | 0.79 | 0.26 | 0.19 |
| 0.50 | 0.78 | 0.42 | 0.36 |
| 0.55 | 0.78 | 0.68 | 0.61 |
| 0.60 | 0.78 | 0.85 | 0.77 |
| 0.65 | 0.76 | 0.91 | 0.82 |
| 0.70 | 0.70 | 0.92 | 0.82 |
| 0.75 | 0.59 | 0.89 | 0.77 |

| Pair | Mean ELF where the density is least |
| --- | --- |
| S–Cl | 0.79 |
| Pd–S | 0.38 |
| Pd–Cl | 0.26 |

Its maxima above 0.6 that lie over 0.45 Å from every nucleus mark bonding pairs, lone pairs, or the closed outer shell of an anion or a cation. One this close to a heavy atom can lie inside its core. In a void with almost no density the function is unreliable. Those over 0.5 Å beyond the nearest atom's covalent radius aren't listed. This is the highest beside each site.

| Nearest site | ELF | Fractional position | Distance (Å) | Next nearest | Its distance (Å) |
| --- | --- | --- | --- | --- | --- |
| S | 0.98 | 0.583 0.688 0.648 | 0.86 | Cl1 | 2.39 |
| Cl3 | 0.93 | 0.208 0.021 0.000 | 0.81 | S | 2.42 |
| Cl4 | 0.93 | 0.771 0.458 0.204 | 0.77 | Pd3 | 2.64 |
| Cl1 | 0.93 | 0.875 0.604 0.574 | 0.79 | S | 2.33 |
| Cl6 | 0.92 | 0.042 0.771 0.315 | 0.78 | Pd2 | 2.60 |
| Cl5 | 0.92 | 0.542 0.646 0.333 | 0.78 | Pd3 | 2.59 |
| Cl2 | 0.91 | 0.312 0.854 0.667 | 0.76 | Pd1 | 2.66 |
| Pd2 | 0.72 | 0.958 0.438 0.981 | 0.50 | Cl6 | 2.00 |
| Pd1 | 0.72 | 0.333 0.854 0.278 | 0.53 | Cl5 | 2.01 |
| Pd3 | 0.72 | 0.458 0.479 0.944 | 0.49 | Cl4 | 2.00 |

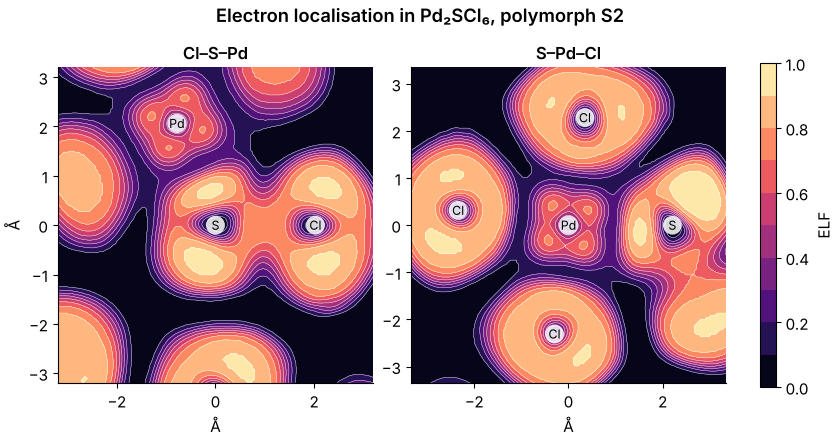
The electron localisation function of the valence electrons in planes through Cl–S–Pd and S–Pd–Cl. Atoms within 0.35 Å of a plane are labelled, and values inside their cores mean nothing. Any specks or ragged edges where the density is low are numerical noise.

VASP averages an electron's electrostatic energy in the smooth density over a small sphere round each nucleus. Between atoms of one element, a lower energy tends to bind the core electrons more tightly. It isn't a core level, which also feels exchange and correlation, and the true shape of the atom's own shells inside its sphere. So calculated core levels can split by more or less. These are VASP's values in eV, with the atoms in order of atomic number.

```
 average (electrostatic) potential at core
       1-145.1176       2-145.1176       3-152.4035       4-150.5670       5-152.3953
       6-152.3953       7-151.7433       8-151.7433       9-150.5670      10-152.4035
      11-151.6091      12-151.4805      13-151.6091      14-151.4805      15-100.4691
      16-100.4691      17-100.3236      18-100.3608
```

| Site | Energy at the core (eV) | Below the element's mean (eV) | Madelung potential of the Bader charges (V) | Of the nominal charges (V) |
| --- | --- | --- | --- | --- |
| Pd1 | -100.469 | +0.06 | -4.01 | -27.22 |
| Pd2 | -100.324 | -0.08 | -5.71 | -21.67 |
| Pd3 | -100.361 | -0.04 | -5.47 | -20.65 |
| S | -145.118 | 0.00 | -3.36 | +9.69 |
| Cl1 | -152.404 | +0.70 | +1.40 | -4.09 |
| Cl2 | -150.567 | -1.13 | +3.49 | +9.79 |
| Cl3 | -152.395 | +0.70 | +2.18 | +1.51 |
| Cl4 | -151.743 | +0.04 | +3.71 | +19.53 |
| Cl5 | -151.609 | -0.09 | +4.40 | +17.96 |
| Cl6 | -151.481 | -0.22 | +3.28 | +16.79 |

The Madelung potentials are Ewald sums over point charges at the other nuclei. A higher one binds electrons more tightly, but it leaves out the atom's own charge and the shapes of its neighbours, so it need not follow small shifts. Their energy, E = ½ Σ qV, is -0.82 eV per atom with the Bader charges and -15.24 with the nominal ones.
